# Local structure and the atoms' vibrations: Ti2Sn3S7O28, polymorph F1

The nominal charges in Ti2Sn3S7O28 are Ti +4, Sn +2, S +6 and O -2.

The phonons here are calculated in the learned interatomic potential that was used for the structure search.

Total scattering and X-ray absorption fine structure see distances between atoms, blurred by vibration. Neighbours tend to move together, so the blur is less than their separate motions would give. For two atoms joined by the unit vector d, the mean square relative displacement is σ² = d·U₁·d + d·U₂·d − 2⟨(d·u₁)(d·u₂)⟩, where U is an atom's own mean square displacement and the last term is summed over all the phonons with their phases.

Polymorph F1 is an ensemble of orderings. This covers ordering F1-1 (P1, 40 atoms) and ordering F1-2 (P1, 40 atoms), which stand for 59% and 41% of its weight at 300 K, each for itself and for any uncalculated orderings that are assigned to it.

## Ordering F1-1

The phonons are the learned potential's, from a supercell of 2920 atoms and a mesh of 12×6×6 wave vectors. Distances are those of its static structure, with no thermal expansion.

### Near contacts

Each row is a set of contacts that symmetry makes equal, in the first shell of its two elements. Two elements are listed if their shortest distance is within 1.25 times the larger of their nearest-neighbour distances. A shell ends at the widest gap in their distances that begins within 1.35 times the shortest. σ² is in Å². The last column is the share of the two atoms' separate motion at 300 K that their moving together removes.

| Pair | Length (Å) | In the primitive cell | σ² at 20 K | σ² at 100 K | σ² at 200 K | σ² at 300 K | σ² at 450 K | σ² at 600 K | Correlation |
| --- | --- | --- | --- | --- | --- | --- | --- | --- | --- |
| S–O | 1.417 | 1 | 0.0012 | 0.0012 | 0.0012 | 0.0012 | 0.0013 | 0.0013 | 93% |
| S–O | 1.426 | 1 | 0.0012 | 0.0012 | 0.0012 | 0.0012 | 0.0013 | 0.0014 | 95% |
| S–O | 1.430 | 1 | 0.0013 | 0.0013 | 0.0013 | 0.0013 | 0.0013 | 0.0014 | 94% |
| S–O | 1.435 | 1 | 0.0012 | 0.0013 | 0.0013 | 0.0013 | 0.0013 | 0.0014 | 99% |
| S–O | 1.437 | 1 | 0.0013 | 0.0013 | 0.0013 | 0.0013 | 0.0013 | 0.0014 | 99% |
| S–O | 1.440 | 1 | 0.0013 | 0.0013 | 0.0013 | 0.0014 | 0.0014 | 0.0016 | 92% |
| S–O | 1.447 | 1 | 0.0013 | 0.0013 | 0.0013 | 0.0013 | 0.0014 | 0.0015 | 92% |
| S–O | 1.452 | 1 | 0.0014 | 0.0014 | 0.0014 | 0.0014 | 0.0015 | 0.0017 | 93% |
| S–O | 1.460 | 1 | 0.0014 | 0.0014 | 0.0014 | 0.0014 | 0.0015 | 0.0016 | 92% |
| S–O | 1.465 | 1 | 0.0014 | 0.0014 | 0.0014 | 0.0015 | 0.0015 | 0.0017 | 94% |
| S–O | 1.466 | 1 | 0.0014 | 0.0014 | 0.0014 | 0.0015 | 0.0015 | 0.0017 | 92% |
| S–O | 1.468 | 1 | 0.0014 | 0.0014 | 0.0014 | 0.0015 | 0.0016 | 0.0017 | 92% |
| S–O | 1.469 | 1 | 0.0014 | 0.0014 | 0.0014 | 0.0015 | 0.0016 | 0.0017 | 93% |
| S–O | 1.472 | 1 | 0.0015 | 0.0015 | 0.0015 | 0.0015 | 0.0016 | 0.0018 | 89% |
| S–O | 1.478 | 1 | 0.0015 | 0.0015 | 0.0015 | 0.0015 | 0.0016 | 0.0018 | 91% |
| S–O | 1.481 | 1 | 0.0015 | 0.0015 | 0.0015 | 0.0016 | 0.0017 | 0.0018 | 93% |
| S–O | 1.485 | 1 | 0.0015 | 0.0015 | 0.0015 | 0.0016 | 0.0017 | 0.0019 | 93% |
| S–O | 1.485 | 1 | 0.0015 | 0.0015 | 0.0015 | 0.0016 | 0.0017 | 0.0019 | 93% |
| S–O | 1.486 | 1 | 0.0015 | 0.0015 | 0.0015 | 0.0016 | 0.0017 | 0.0019 | 90% |
| S–O | 1.487 | 1 | 0.0015 | 0.0015 | 0.0015 | 0.0016 | 0.0017 | 0.0018 | 91% |
| S–O | 1.488 | 1 | 0.0015 | 0.0015 | 0.0015 | 0.0016 | 0.0017 | 0.0018 | 90% |
| S–O | 1.492 | 1 | 0.0016 | 0.0016 | 0.0016 | 0.0016 | 0.0018 | 0.0020 | 92% |
| S–O | 1.502 | 1 | 0.0016 | 0.0016 | 0.0016 | 0.0017 | 0.0019 | 0.0021 | 90% |
| S–O | 1.510 | 1 | 0.0016 | 0.0016 | 0.0016 | 0.0016 | 0.0018 | 0.0020 | 90% |
| S–O | 1.511 | 1 | 0.0016 | 0.0016 | 0.0016 | 0.0017 | 0.0018 | 0.0020 | 90% |
| S–O | 1.515 | 1 | 0.0016 | 0.0016 | 0.0016 | 0.0017 | 0.0019 | 0.0021 | 89% |
| Ti–O | 1.673 | 1 | 0.0016 | 0.0016 | 0.0016 | 0.0016 | 0.0018 | 0.0021 | 89% |
| Ti–O | 1.732 | 1 | 0.0018 | 0.0018 | 0.0018 | 0.0019 | 0.0022 | 0.0026 | 87% |
| Ti–O | 1.928 | 1 | 0.0024 | 0.0024 | 0.0028 | 0.0033 | 0.0042 | 0.0052 | 84% |
| Ti–O | 1.958 | 1 | 0.0025 | 0.0026 | 0.0030 | 0.0035 | 0.0046 | 0.0057 | 82% |
| Ti–O | 1.992 | 1 | 0.0029 | 0.0030 | 0.0034 | 0.0041 | 0.0054 | 0.0068 | 83% |
| Ti–O | 1.999 | 1 | 0.0029 | 0.0030 | 0.0035 | 0.0043 | 0.0057 | 0.0071 | 80% |
| Ti–O | 2.010 | 1 | 0.0029 | 0.0030 | 0.0035 | 0.0042 | 0.0056 | 0.0071 | 82% |
| Ti–O | 2.010 | 1 | 0.0028 | 0.0029 | 0.0035 | 0.0043 | 0.0056 | 0.0071 | 79% |
| Ti–O | 2.022 | 1 | 0.0029 | 0.0031 | 0.0037 | 0.0046 | 0.0061 | 0.0078 | 74% |
| Ti–O | 2.072 | 1 | 0.0029 | 0.0032 | 0.0041 | 0.0053 | 0.0072 | 0.0092 | 65% |
| Ti–O | 2.075 | 1 | 0.0031 | 0.0033 | 0.0042 | 0.0054 | 0.0073 | 0.0094 | 69% |
| Ti–O | 2.161 | 1 | 0.0030 | 0.0034 | 0.0044 | 0.0056 | 0.0077 | 0.0099 | 64% |
| Sn–O | 1.996 | 1 | 0.0020 | 0.0021 | 0.0023 | 0.0026 | 0.0033 | 0.0041 | 81% |
| Sn–O | 2.019 | 1 | 0.0021 | 0.0021 | 0.0024 | 0.0028 | 0.0035 | 0.0044 | 85% |
| Sn–O | 2.021 | 1 | 0.0021 | 0.0021 | 0.0024 | 0.0028 | 0.0036 | 0.0044 | 80% |
| Sn–O | 2.023 | 1 | 0.0021 | 0.0021 | 0.0024 | 0.0028 | 0.0036 | 0.0045 | 84% |
| Sn–O | 2.048 | 1 | 0.0022 | 0.0023 | 0.0026 | 0.0032 | 0.0041 | 0.0052 | 82% |
| Sn–O | 2.071 | 1 | 0.0023 | 0.0024 | 0.0029 | 0.0035 | 0.0047 | 0.0059 | 82% |
| Sn–O | 2.159 | 1 | 0.0027 | 0.0029 | 0.0037 | 0.0047 | 0.0065 | 0.0083 | 84% |
| Sn–O | 2.166 | 1 | 0.0026 | 0.0029 | 0.0038 | 0.0049 | 0.0067 | 0.0087 | 75% |
| Sn–O | 2.180 | 1 | 0.0027 | 0.0030 | 0.0040 | 0.0052 | 0.0072 | 0.0093 | 82% |
| Sn–O | 2.213 | 1 | 0.0028 | 0.0033 | 0.0045 | 0.0059 | 0.0083 | 0.0107 | 77% |
| Sn–O | 2.238 | 1 | 0.0033 | 0.0037 | 0.0050 | 0.0065 | 0.0091 | 0.0118 | 74% |
| Sn–O | 2.357 | 1 | 0.0043 | 0.0064 | 0.0104 | 0.0147 | 0.0214 | 0.0281 | 56% |

Where a shell is narrow, a measurement sees its thermal σ² and the static variance of its lengths added together. By kind, and split at any gap of over 0.2 Å, these are:

| Pair | Contacts in the primitive cell | Mean length (Å) | Static variance (Å²) | Thermal σ² at 20 K (Å²) | At 300 K | Range of lengths (Å) | Range of σ² at 300 K |
| --- | --- | --- | --- | --- | --- | --- | --- |
| S–O | 26 | 1.469 | 0.0007 | 0.0014 | 0.0015 | 1.417 to 1.515 | 0.0012 to 0.0017 |
| Ti–O | 12 | 1.969 | 0.0177 | 0.0026 | 0.0040 | 1.673 to 2.161 | 0.0016 to 0.0056 |
| Sn–O | 12 | 2.124 | 0.0115 | 0.0026 | 0.0050 | 1.996 to 2.357 | 0.0026 to 0.0147 |

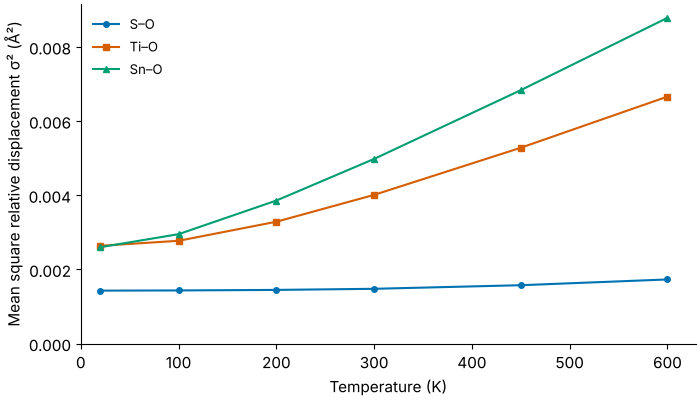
The mean σ² of each kind of near contact in ordering F1-1. A stiff bond has a small value that rises slowly.

### Pair distribution

Every pair within 13.5 Å adds a Gaussian of variance σ² at its distance. With ρᵢⱼ(r) the pairs of two elements per Å and per atom, each counted from both of its atoms, ρ the atoms per Å³ and w an element's weight, G(r) = Σ wᵢ·wⱼ·ρᵢⱼ(r)/(⟨w⟩²·r) − 4πr·ρ. Here ρ = 1/13.765. For X-rays w is taken as the atomic number, and for neutrons it is the natural element's scattering length in pymatgen's table. That length is negative for Ti, whose pairs with the other elements give negative peaks. At 300 K, in 1/Å²:

| r (Å) | X-rays | neutrons |
| --- | --- | --- |
| 1.20 | −1.10 | −1.10 |
| 1.30 | −1.18 | −1.18 |
| 1.40 | 0.76 | 0.68 |
| 1.50 | 2.87 | 2.71 |
| 1.60 | −1.29 | −1.41 |
| 1.70 | −1.12 | −1.92 |
| 1.80 | −1.54 | −1.73 |
| 1.90 | −1.03 | −2.03 |
| 2.00 | 1.48 | −1.33 |
| 2.10 | 0.48 | −1.23 |
| 2.20 | −0.42 | −1.16 |
| 2.30 | −0.95 | 0.19 |
| 2.40 | −0.12 | 5.00 |
| 2.50 | −1.39 | 0.35 |
| 2.60 | −1.66 | −0.60 |
| 2.70 | −1.39 | 0.65 |
| 2.80 | −1.34 | 1.12 |
| 2.90 | −1.44 | 0.88 |
| 3.00 | −1.47 | 0.38 |
| 3.10 | −0.77 | −0.05 |
| 3.20 | 0.98 | −0.19 |
| 3.30 | 1.69 | −0.42 |
| 3.40 | 0.76 | −0.95 |
| 3.50 | 1.18 | −1.06 |
| 3.60 | 0.31 | −0.75 |
| 3.70 | 0.36 | −0.63 |
| 3.80 | 0.21 | −0.48 |
| 3.90 | 0.14 | −0.33 |
| 4.00 | 0.34 | 0.01 |
| 4.10 | 0.27 | 0.05 |
| 4.20 | 0.07 | −0.23 |
| 4.30 | 0.10 | −0.33 |
| 4.40 | 0.19 | −0.05 |
| 4.50 | 0.21 | 0.28 |
| 4.60 | −0.04 | 0.32 |
| 4.70 | −0.30 | 0.53 |
| 4.80 | 0.38 | 1.13 |
| 4.90 | 1.60 | 1.74 |
| 5.00 | 1.63 | 1.70 |
| 5.10 | 0.54 | 1.25 |
| 5.20 | −0.38 | 0.58 |
| 5.30 | −1.10 | −0.25 |
| 5.40 | −1.60 | −0.70 |
| 5.50 | −1.61 | −0.74 |
| 5.60 | −1.26 | −0.68 |
| 5.70 | −0.80 | −0.58 |
| 5.80 | −0.44 | −0.52 |
| 5.90 | 0.13 | −0.45 |
| 6.00 | 0.90 | −0.28 |
| 6.10 | 1.00 | −0.18 |
| 6.20 | 0.62 | −0.36 |
| 6.30 | 0.23 | −0.41 |
| 6.40 | −0.16 | −0.24 |
| 6.50 | −0.44 | −0.17 |
| 6.60 | −0.37 | −0.23 |
| 6.70 | −0.09 | −0.23 |
| 6.80 | 0.25 | −0.13 |
| 6.90 | 0.48 | 0.08 |
| 7.00 | 0.49 | 0.31 |
| 7.10 | 0.43 | 0.43 |
| 7.20 | 0.25 | 0.40 |
| 7.30 | 0.04 | 0.35 |
| 7.40 | 0.08 | 0.33 |
| 7.50 | 0.08 | 0.19 |
| 7.60 | −0.08 | −0.12 |
| 7.70 | −0.21 | −0.41 |
| 7.80 | −0.20 | −0.48 |
| 7.90 | −0.23 | −0.35 |
| 8.00 | −0.28 | −0.13 |

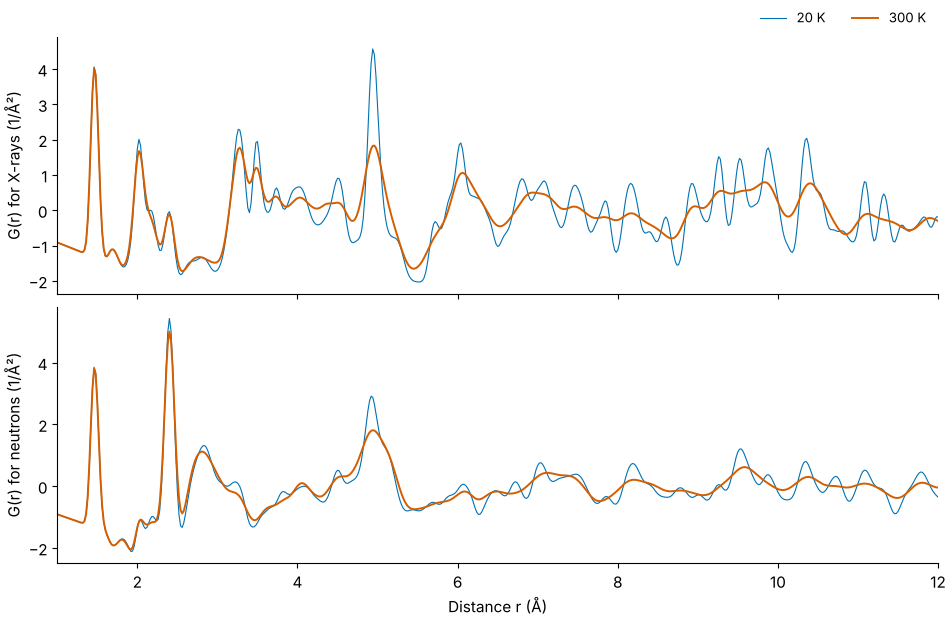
The reduced pair distribution function of ordering F1-1 at 20 and 300 K, weighted for X-rays and for neutrons. The peaks' widths come from harmonic vibration alone, with no instrument's blur.

### Kinetic energies and isotopes

An atom's kinetic energy K is half of its share of every mode's energy, and its mean force constant is its mass times its mean square angular frequency. K exceeds the classical 3kT/2 by an amount that, when hot, goes as the force constant over the mass, so among one element's sites the stiffest draws the heavy isotopes most. Modes too soft to count elsewhere are given their classical energy here. For a nominal isotope one unit heavier than the element's mean mass m, whether or not it has one, ln β = (K/kT − 3/2)/(m + 1), to first order in the mass. For the first site below at 300 K that is (62.026/25.852 − 1.5)/(16.00 + 1) = 52.90×10⁻³. Between two phases at equilibrium the difference of their 1000 ln β is the vibrational part of the fractionation, per thousand. In the heaviest elements the nucleus's size matters more.

| Element | Atoms | Nearest neighbour (Å) | K at 20 K (meV) | K at 300 K | K at 600 K | Force constant (N/m) | 1000 ln β at 300 K | At 600 K |
| --- | --- | --- | --- | --- | --- | --- | --- | --- |
| O | 1 | 1.452 | 48.020 | 62.026 | 91.574 | 389 | 52.90 | 15.95 |
| O | 1 | 1.472 | 47.725 | 61.414 | 91.064 | 372 | 51.51 | 15.37 |
| O | 1 | 1.417 | 49.296 | 64.032 | 93.364 | 450 | 57.47 | 17.99 |
| O | 1 | 1.486 | 50.255 | 62.391 | 91.445 | 379 | 53.73 | 15.80 |
| O | 1 | 1.440 | 46.276 | 61.711 | 91.606 | 394 | 52.18 | 15.99 |
| O | 1 | 1.460 | 47.975 | 61.800 | 91.402 | 383 | 52.39 | 15.75 |
| O | 1 | 1.510 | 50.038 | 62.201 | 91.266 | 373 | 53.30 | 15.60 |
| O | 1 | 1.430 | 48.447 | 63.116 | 92.580 | 424 | 55.38 | 17.09 |
| O | 1 | 1.465 | 48.517 | 62.022 | 91.458 | 384 | 52.89 | 15.82 |
| O | 1 | 1.469 | 48.503 | 61.860 | 91.295 | 378 | 52.52 | 15.63 |
| O | 1 | 1.478 | 51.190 | 63.133 | 91.982 | 396 | 55.42 | 16.41 |
| O | 1 | 1.426 | 48.293 | 63.382 | 92.811 | 432 | 55.99 | 17.36 |
| O | 1 | 1.502 | 48.416 | 60.947 | 90.434 | 349 | 50.45 | 14.65 |
| O | 1 | 1.485 | 48.875 | 62.372 | 91.597 | 386 | 53.69 | 15.98 |
| O | 1 | 1.468 | 48.720 | 62.046 | 91.455 | 383 | 52.95 | 15.81 |
| O | 1 | 1.492 | 47.356 | 60.718 | 90.427 | 351 | 49.92 | 14.64 |
| O | 1 | 1.515 | 49.953 | 61.932 | 91.019 | 365 | 52.69 | 15.32 |
| O | 1 | 1.488 | 49.795 | 62.715 | 91.760 | 390 | 54.47 | 16.16 |
| O | 1 | 1.487 | 48.994 | 61.995 | 91.292 | 376 | 52.83 | 15.63 |
| O | 1 | 1.466 | 48.828 | 62.091 | 91.446 | 382 | 53.05 | 15.80 |
| O | 1 | 1.511 | 48.960 | 61.658 | 90.946 | 364 | 52.06 | 15.23 |
| O | 1 | 1.485 | 50.324 | 62.684 | 91.653 | 385 | 54.40 | 16.04 |
| O | 1 | 1.447 | 49.303 | 63.372 | 92.566 | 420 | 55.96 | 17.08 |
| O | 1 | 1.481 | 49.909 | 62.482 | 91.540 | 382 | 53.94 | 15.91 |
| O | 1 | 1.673 | 40.365 | 55.565 | 87.239 | 261 | 38.20 | 11.02 |
| O | 1 | 1.732 | 44.993 | 57.594 | 88.222 | 285 | 42.82 | 12.14 |
| O | 1 | 1.435 | 36.882 | 58.921 | 90.389 | 368 | 45.84 | 14.60 |
| O | 1 | 1.437 | 37.402 | 58.890 | 90.333 | 366 | 45.77 | 14.54 |
| S | 1 | 1.417 | 65.476 | 75.501 | 100.375 | 1291 | 42.97 | 13.35 |
| S | 1 | 1.452 | 65.093 | 75.132 | 99.994 | 1261 | 42.54 | 13.13 |
| S | 1 | 1.440 | 64.204 | 74.377 | 99.431 | 1226 | 41.65 | 12.80 |
| S | 1 | 1.465 | 65.267 | 75.407 | 100.161 | 1269 | 42.86 | 13.22 |
| S | 1 | 1.426 | 65.355 | 75.508 | 100.402 | 1293 | 42.98 | 13.37 |
| S | 1 | 1.430 | 65.231 | 75.287 | 100.165 | 1274 | 42.72 | 13.23 |
| S | 1 | 1.435 | 35.976 | 58.618 | 90.333 | 739 | 23.21 | 7.47 |
| Ti | 1 | 1.673 | 30.723 | 48.825 | 83.109 | 440 | 7.95 | 2.20 |
| Ti | 1 | 1.732 | 32.141 | 49.336 | 83.311 | 453 | 8.36 | 2.28 |
| Sn | 1 | 1.996 | 19.082 | 43.211 | 79.899 | 451 | 1.43 | 0.38 |
| Sn | 1 | 2.166 | 10.537 | 40.143 | 78.261 | 135 | 0.44 | 0.11 |
| Sn | 1 | 2.159 | 9.429 | 39.946 | 78.160 | 115 | 0.38 | 0.10 |

## Ordering F1-2

The phonons are the learned potential's, from a supercell of 2920 atoms and a mesh of 12×6×6 wave vectors. Distances are those of its static structure, with no thermal expansion.

### Near contacts

Each row is a set of contacts that symmetry makes equal, in the first shell of its two elements. Two elements are listed if their shortest distance is within 1.25 times the larger of their nearest-neighbour distances. A shell ends at the widest gap in their distances that begins within 1.35 times the shortest. σ² is in Å². The last column is the share of the two atoms' separate motion at 300 K that their moving together removes.

| Pair | Length (Å) | In the primitive cell | σ² at 20 K | σ² at 100 K | σ² at 200 K | σ² at 300 K | σ² at 450 K | σ² at 600 K | Correlation |
| --- | --- | --- | --- | --- | --- | --- | --- | --- | --- |
| S–O | 1.416 | 1 | 0.0012 | 0.0012 | 0.0012 | 0.0012 | 0.0012 | 0.0013 | 94% |
| S–O | 1.427 | 1 | 0.0012 | 0.0012 | 0.0012 | 0.0013 | 0.0013 | 0.0014 | 93% |
| S–O | 1.430 | 1 | 0.0013 | 0.0013 | 0.0013 | 0.0013 | 0.0013 | 0.0014 | 95% |
| S–O | 1.431 | 1 | 0.0013 | 0.0013 | 0.0013 | 0.0013 | 0.0013 | 0.0014 | 94% |
| S–O | 1.434 | 1 | 0.0012 | 0.0012 | 0.0012 | 0.0013 | 0.0013 | 0.0014 | 98% |
| S–O | 1.438 | 1 | 0.0013 | 0.0013 | 0.0013 | 0.0013 | 0.0013 | 0.0014 | 98% |
| S–O | 1.458 | 1 | 0.0014 | 0.0014 | 0.0014 | 0.0014 | 0.0015 | 0.0016 | 92% |
| S–O | 1.459 | 1 | 0.0014 | 0.0014 | 0.0014 | 0.0014 | 0.0015 | 0.0016 | 92% |
| S–O | 1.462 | 1 | 0.0014 | 0.0014 | 0.0014 | 0.0014 | 0.0015 | 0.0017 | 94% |
| S–O | 1.463 | 1 | 0.0014 | 0.0014 | 0.0014 | 0.0015 | 0.0015 | 0.0017 | 93% |
| S–O | 1.465 | 1 | 0.0014 | 0.0014 | 0.0014 | 0.0015 | 0.0015 | 0.0017 | 93% |
| S–O | 1.468 | 1 | 0.0014 | 0.0014 | 0.0014 | 0.0015 | 0.0015 | 0.0017 | 91% |
| S–O | 1.468 | 1 | 0.0014 | 0.0014 | 0.0014 | 0.0015 | 0.0016 | 0.0017 | 93% |
| S–O | 1.471 | 1 | 0.0014 | 0.0014 | 0.0015 | 0.0015 | 0.0016 | 0.0017 | 92% |
| S–O | 1.472 | 1 | 0.0014 | 0.0015 | 0.0015 | 0.0015 | 0.0016 | 0.0017 | 94% |
| S–O | 1.475 | 1 | 0.0015 | 0.0015 | 0.0015 | 0.0015 | 0.0016 | 0.0017 | 91% |
| S–O | 1.483 | 1 | 0.0015 | 0.0015 | 0.0015 | 0.0016 | 0.0017 | 0.0019 | 94% |
| S–O | 1.484 | 1 | 0.0015 | 0.0015 | 0.0015 | 0.0016 | 0.0017 | 0.0019 | 93% |
| S–O | 1.488 | 1 | 0.0015 | 0.0015 | 0.0016 | 0.0016 | 0.0017 | 0.0019 | 90% |
| S–O | 1.489 | 1 | 0.0016 | 0.0016 | 0.0016 | 0.0016 | 0.0017 | 0.0019 | 91% |
| S–O | 1.494 | 1 | 0.0015 | 0.0015 | 0.0016 | 0.0016 | 0.0017 | 0.0019 | 94% |
| S–O | 1.497 | 1 | 0.0015 | 0.0015 | 0.0016 | 0.0016 | 0.0017 | 0.0019 | 94% |
| S–O | 1.504 | 1 | 0.0016 | 0.0016 | 0.0016 | 0.0016 | 0.0018 | 0.0020 | 90% |
| S–O | 1.506 | 1 | 0.0016 | 0.0016 | 0.0016 | 0.0016 | 0.0018 | 0.0020 | 90% |
| S–O | 1.512 | 1 | 0.0016 | 0.0016 | 0.0016 | 0.0017 | 0.0018 | 0.0021 | 88% |
| S–O | 1.519 | 1 | 0.0017 | 0.0017 | 0.0017 | 0.0018 | 0.0020 | 0.0022 | 90% |
| Ti–O | 1.679 | 1 | 0.0016 | 0.0016 | 0.0016 | 0.0017 | 0.0019 | 0.0021 | 90% |
| Ti–O | 1.732 | 1 | 0.0017 | 0.0017 | 0.0018 | 0.0019 | 0.0021 | 0.0025 | 86% |
| Ti–O | 1.901 | 1 | 0.0024 | 0.0024 | 0.0027 | 0.0031 | 0.0039 | 0.0048 | 84% |
| Ti–O | 1.974 | 1 | 0.0026 | 0.0027 | 0.0031 | 0.0037 | 0.0048 | 0.0061 | 81% |
| Ti–O | 2.002 | 1 | 0.0028 | 0.0029 | 0.0035 | 0.0042 | 0.0056 | 0.0071 | 81% |
| Ti–O | 2.012 | 1 | 0.0027 | 0.0029 | 0.0034 | 0.0041 | 0.0055 | 0.0069 | 78% |
| Ti–O | 2.015 | 1 | 0.0029 | 0.0030 | 0.0036 | 0.0044 | 0.0059 | 0.0074 | 80% |
| Ti–O | 2.034 | 1 | 0.0027 | 0.0029 | 0.0034 | 0.0042 | 0.0055 | 0.0069 | 70% |
| Ti–O | 2.045 | 1 | 0.0030 | 0.0032 | 0.0039 | 0.0050 | 0.0067 | 0.0085 | 73% |
| Ti–O | 2.069 | 1 | 0.0032 | 0.0034 | 0.0043 | 0.0054 | 0.0073 | 0.0094 | 71% |
| Ti–O | 2.078 | 1 | 0.0031 | 0.0033 | 0.0041 | 0.0052 | 0.0071 | 0.0091 | 75% |
| Ti–O | 2.116 | 1 | 0.0029 | 0.0032 | 0.0040 | 0.0050 | 0.0068 | 0.0087 | 70% |
| Sn–O | 2.000 | 1 | 0.0019 | 0.0020 | 0.0022 | 0.0026 | 0.0034 | 0.0042 | 83% |
| Sn–O | 2.001 | 1 | 0.0020 | 0.0021 | 0.0023 | 0.0026 | 0.0033 | 0.0041 | 82% |
| Sn–O | 2.021 | 1 | 0.0020 | 0.0021 | 0.0024 | 0.0029 | 0.0037 | 0.0046 | 88% |
| Sn–O | 2.041 | 1 | 0.0022 | 0.0023 | 0.0025 | 0.0030 | 0.0039 | 0.0048 | 88% |
| Sn–O | 2.041 | 1 | 0.0021 | 0.0022 | 0.0025 | 0.0030 | 0.0039 | 0.0049 | 87% |
| Sn–O | 2.051 | 1 | 0.0023 | 0.0023 | 0.0027 | 0.0032 | 0.0041 | 0.0051 | 88% |
| Sn–O | 2.161 | 1 | 0.0026 | 0.0029 | 0.0037 | 0.0048 | 0.0065 | 0.0084 | 78% |
| Sn–O | 2.177 | 1 | 0.0027 | 0.0030 | 0.0040 | 0.0051 | 0.0071 | 0.0091 | 86% |
| Sn–O | 2.204 | 1 | 0.0031 | 0.0035 | 0.0047 | 0.0062 | 0.0087 | 0.0112 | 81% |
| Sn–O | 2.230 | 1 | 0.0033 | 0.0036 | 0.0048 | 0.0062 | 0.0087 | 0.0112 | 76% |
| Sn–O | 2.231 | 1 | 0.0030 | 0.0035 | 0.0049 | 0.0066 | 0.0092 | 0.0120 | 78% |
| Sn–O | 2.256 | 1 | 0.0033 | 0.0039 | 0.0055 | 0.0073 | 0.0103 | 0.0134 | 74% |

Where a shell is narrow, a measurement sees its thermal σ² and the static variance of its lengths added together. By kind, and split at any gap of over 0.2 Å, these are:

| Pair | Contacts in the primitive cell | Mean length (Å) | Static variance (Å²) | Thermal σ² at 20 K (Å²) | At 300 K | Range of lengths (Å) | Range of σ² at 300 K |
| --- | --- | --- | --- | --- | --- | --- | --- |
| S–O | 26 | 1.470 | 0.0008 | 0.0014 | 0.0015 | 1.416 to 1.519 | 0.0012 to 0.0018 |
| Ti–O | 12 | 1.971 | 0.0169 | 0.0026 | 0.0040 | 1.679 to 2.116 | 0.0017 to 0.0054 |
| Sn–O | 12 | 2.118 | 0.0092 | 0.0025 | 0.0045 | 2.000 to 2.256 | 0.0026 to 0.0073 |

### Pair distribution

Every pair within 13.5 Å adds a Gaussian of variance σ² at its distance. With ρᵢⱼ(r) the pairs of two elements per Å and per atom, each counted from both of its atoms, ρ the atoms per Å³ and w an element's weight, G(r) = Σ wᵢ·wⱼ·ρᵢⱼ(r)/(⟨w⟩²·r) − 4πr·ρ. Here ρ = 1/13.772. For X-rays w is taken as the atomic number, and for neutrons it is the natural element's scattering length in pymatgen's table. That length is negative for Ti, whose pairs with the other elements give negative peaks. At 300 K, in 1/Å²:

| r (Å) | X-rays | neutrons |
| --- | --- | --- |
| 1.20 | −1.09 | −1.09 |
| 1.30 | −1.18 | −1.18 |
| 1.40 | 0.75 | 0.67 |
| 1.50 | 2.87 | 2.71 |
| 1.60 | −1.29 | −1.39 |
| 1.70 | −1.09 | −1.94 |
| 1.80 | −1.52 | −1.75 |
| 1.90 | −1.07 | −1.96 |
| 2.00 | 1.50 | −1.24 |
| 2.10 | 0.49 | −1.43 |
| 2.20 | −0.36 | −1.08 |
| 2.30 | −0.84 | 0.27 |
| 2.40 | −0.23 | 4.96 |
| 2.50 | −1.53 | 0.32 |
| 2.60 | −1.78 | −0.71 |
| 2.70 | −1.44 | 0.50 |
| 2.80 | −1.23 | 1.15 |
| 2.90 | −1.22 | 1.05 |
| 3.00 | −1.28 | 0.54 |
| 3.10 | −0.46 | 0.06 |
| 3.20 | 0.72 | −0.38 |
| 3.30 | 1.34 | −0.61 |
| 3.40 | 1.34 | −0.65 |
| 3.50 | 0.94 | −0.82 |
| 3.60 | 0.21 | −0.80 |
| 3.70 | 0.30 | −0.79 |
| 3.80 | −0.11 | −0.72 |
| 3.90 | −0.22 | −0.48 |
| 4.00 | 0.18 | 0.01 |
| 4.10 | 0.31 | −0.04 |
| 4.20 | 0.27 | −0.34 |
| 4.30 | 0.54 | −0.40 |
| 4.40 | 0.40 | −0.18 |
| 4.50 | −0.04 | 0.15 |
| 4.60 | −0.35 | 0.17 |
| 4.70 | −0.36 | 0.23 |
| 4.80 | 0.37 | 1.01 |
| 4.90 | 1.64 | 2.04 |
| 5.00 | 1.72 | 2.22 |
| 5.10 | 0.94 | 1.60 |
| 5.20 | 0.26 | 0.84 |
| 5.30 | −0.49 | 0.16 |
| 5.40 | −1.06 | −0.39 |
| 5.50 | −1.24 | −0.73 |
| 5.60 | −1.24 | −0.84 |
| 5.70 | −1.08 | −0.74 |
| 5.80 | −0.69 | −0.60 |
| 5.90 | −0.35 | −0.63 |
| 6.00 | −0.07 | −0.70 |
| 6.10 | 0.30 | −0.57 |
| 6.20 | 0.57 | −0.29 |
| 6.30 | 0.56 | −0.04 |
| 6.40 | 0.09 | −0.11 |
| 6.50 | −0.62 | −0.38 |
| 6.60 | −0.93 | −0.44 |
| 6.70 | −0.45 | −0.26 |
| 6.80 | 0.23 | −0.05 |
| 6.90 | 0.44 | 0.15 |
| 7.00 | 0.52 | 0.23 |
| 7.10 | 0.58 | 0.26 |
| 7.20 | 0.33 | 0.35 |
| 7.30 | 0.11 | 0.36 |
| 7.40 | 0.09 | 0.22 |
| 7.50 | 0.20 | 0.13 |
| 7.60 | 0.35 | 0.09 |
| 7.70 | 0.33 | 0.05 |
| 7.80 | 0.20 | 0.13 |
| 7.90 | −0.01 | 0.25 |
| 8.00 | −0.20 | 0.13 |

### Kinetic energies and isotopes

An atom's kinetic energy K is half of its share of every mode's energy, and its mean force constant is its mass times its mean square angular frequency. K exceeds the classical 3kT/2 by an amount that, when hot, goes as the force constant over the mass, so among one element's sites the stiffest draws the heavy isotopes most. Modes too soft to count elsewhere are given their classical energy here. For a nominal isotope one unit heavier than the element's mean mass m, whether or not it has one, ln β = (K/kT − 3/2)/(m + 1), to first order in the mass. For the first site below at 300 K that is (61.724/25.852 − 1.5)/(16.00 + 1) = 52.21×10⁻³. Between two phases at equilibrium the difference of their 1000 ln β is the vibrational part of the fractionation, per thousand. In the heaviest elements the nucleus's size matters more.

| Element | Atoms | Nearest neighbour (Å) | K at 20 K (meV) | K at 300 K | K at 600 K | Force constant (N/m) | 1000 ln β at 300 K | At 600 K |
| --- | --- | --- | --- | --- | --- | --- | --- | --- |
| O | 1 | 1.463 | 48.031 | 61.724 | 91.259 | 378 | 52.21 | 15.59 |
| O | 1 | 1.512 | 47.490 | 61.085 | 90.724 | 360 | 50.76 | 14.98 |
| O | 1 | 1.416 | 49.131 | 63.995 | 93.357 | 451 | 57.38 | 17.98 |
| O | 1 | 1.506 | 50.563 | 62.237 | 91.225 | 371 | 53.38 | 15.55 |
| O | 1 | 1.427 | 47.701 | 62.901 | 92.523 | 423 | 54.89 | 17.03 |
| O | 1 | 1.465 | 47.202 | 61.266 | 91.023 | 372 | 51.17 | 15.32 |
| O | 1 | 1.475 | 49.918 | 62.596 | 91.722 | 390 | 54.20 | 16.12 |
| O | 1 | 1.430 | 48.316 | 63.085 | 92.567 | 423 | 55.31 | 17.08 |
| O | 1 | 1.472 | 48.036 | 61.604 | 91.137 | 373 | 51.94 | 15.45 |
| O | 1 | 1.462 | 48.186 | 61.887 | 91.384 | 382 | 52.59 | 15.73 |
| O | 1 | 1.504 | 51.341 | 62.882 | 91.659 | 384 | 54.85 | 16.05 |
| O | 1 | 1.431 | 47.765 | 62.904 | 92.438 | 419 | 54.90 | 16.93 |
| O | 1 | 1.489 | 48.999 | 61.481 | 90.844 | 362 | 51.66 | 15.12 |
| O | 1 | 1.497 | 48.429 | 62.116 | 91.416 | 380 | 53.11 | 15.77 |
| O | 1 | 1.471 | 48.532 | 61.845 | 91.305 | 379 | 52.49 | 15.64 |
| O | 1 | 1.484 | 47.909 | 61.087 | 90.676 | 358 | 50.76 | 14.93 |
| O | 1 | 1.488 | 49.995 | 62.226 | 91.330 | 376 | 53.36 | 15.67 |
| O | 1 | 1.468 | 50.254 | 63.344 | 92.262 | 406 | 55.90 | 16.73 |
| O | 1 | 1.459 | 50.071 | 63.210 | 92.241 | 407 | 55.60 | 16.71 |
| O | 1 | 1.468 | 48.863 | 62.021 | 91.378 | 380 | 52.89 | 15.73 |
| O | 1 | 1.519 | 48.648 | 61.086 | 90.497 | 350 | 50.76 | 14.72 |
| O | 1 | 1.494 | 49.840 | 62.497 | 91.553 | 383 | 53.97 | 15.93 |
| O | 1 | 1.458 | 48.977 | 62.821 | 92.103 | 404 | 54.71 | 16.55 |
| O | 1 | 1.483 | 49.827 | 62.394 | 91.471 | 380 | 53.74 | 15.83 |
| O | 1 | 1.679 | 40.413 | 55.435 | 87.132 | 258 | 37.90 | 10.90 |
| O | 1 | 1.732 | 44.943 | 57.593 | 88.240 | 286 | 42.81 | 12.16 |
| O | 1 | 1.438 | 37.870 | 58.902 | 90.300 | 364 | 45.79 | 14.50 |
| O | 1 | 1.434 | 37.567 | 59.145 | 90.541 | 372 | 46.35 | 14.77 |
| S | 1 | 1.416 | 65.503 | 75.545 | 100.432 | 1295 | 43.02 | 13.38 |
| S | 1 | 1.463 | 64.949 | 74.964 | 99.822 | 1248 | 42.34 | 13.03 |
| S | 1 | 1.427 | 64.216 | 74.379 | 99.505 | 1234 | 41.65 | 12.84 |
| S | 1 | 1.462 | 65.033 | 75.267 | 100.068 | 1264 | 42.69 | 13.17 |
| S | 1 | 1.431 | 65.038 | 75.234 | 100.158 | 1275 | 42.66 | 13.22 |
| S | 1 | 1.430 | 65.471 | 75.528 | 100.371 | 1288 | 43.00 | 13.35 |
| S | 1 | 1.434 | 37.032 | 58.890 | 90.481 | 747 | 23.53 | 7.56 |
| Ti | 1 | 1.679 | 30.349 | 48.610 | 82.983 | 430 | 7.78 | 2.15 |
| Ti | 1 | 1.732 | 32.454 | 49.540 | 83.437 | 463 | 8.52 | 2.33 |
| Sn | 1 | 2.161 | 10.642 | 40.185 | 78.282 | 139 | 0.45 | 0.12 |
| Sn | 1 | 2.204 | 9.659 | 39.949 | 78.161 | 115 | 0.38 | 0.10 |
| Sn | 1 | 2.000 | 19.242 | 43.292 | 79.942 | 459 | 1.46 | 0.39 |

## Limits

As a test, six supercells were drawn from the harmonic phonons' own distribution of displacements, with zero-point motion. This is the rms force that the harmonic constants miss in them, as a share of the whole, at the first of 100, 300 and 600 K where it passes 40%. The test's supercell is smaller than the phonons', and has harmonic constants of its own. A large share need not shift an element's mean frequency much.

| T (K) | All atoms of ordering F1-1 | O | S | Ti | Sn |
| --- | --- | --- | --- | --- | --- |
| 300 | 42% | 46% | 38% | 22% | 28% |

| T (K) | All atoms of ordering F1-2 | O | S | Ti | Sn |
| --- | --- | --- | --- | --- | --- |
| 300 | 40% | 44% | 36% | 24% | 25% |
| 600 | 54% | 60% | 47% | 29% | 50% |

The motion is harmonic, so the peaks are symmetric. These values have no error bar of their own. With the force constants interpolated between the supercell's own wave vectors, ordering F1-1 has imaginary modes down to 0.23i THz, which are left out of any sum that meets them. At q = (−1/30, 1/10, −1/15) in the conventional cell's reciprocal axes, interpolation gives 0.23i THz, and a supercell that holds that wave vector gives 0.26 THz. So that mode is an artefact of the interpolation. With the force constants interpolated between the supercell's own wave vectors, ordering F1-2 has imaginary modes down to 0.30i THz, which are left out of any sum that meets them. At q = (−1/19, 2/19, −2/19) in the conventional cell's reciprocal axes, interpolation gives 0.30i THz, and a supercell that holds that wave vector gives 0.30 THz. So that mode is an artefact of the interpolation. False softness tends to overstate the atoms' thermal motion, and makes other values that hang on the lowest modes less sure. In ordering F1-1 42% of the rms force at 300 K isn't harmonic, so its values at that temperature and above are rough. In ordering F1-2 54% of the rms force at 600 K isn't harmonic, so its values at that temperature and above are rough. For O in ordering F1-2 44% of the rms force isn't harmonic at 300 K, so that element's motion is rough from there. No separate long-range electric term is added to the phonons, so the splitting of longitudinal from transverse optical modes is missing at Γ and rough near it.
